# Growing a film: the amorphous limit and substrates: Al5N3P2O12, polymorph S1

The nominal charges in Al5N3P2O12 are Al +3, N +5, P -3 and O -2.

Five copies of S1, of 132 atoms each, were melted in the learned potential at 4000 K, which is superheated and no melting point, and held there for 8 ps. Each liquid was relaxed as it stood, and also cooled from 3000 to 800 K at 68.8 K/ps and then relaxed.

To melt it, the crystal was expanded and heated in steps. The slowest element's mean square displacement in each step, as the median of the five, and then in each held liquid over its second half:
```
1200 K  0.49 Å²
1600 K  0.25 Å²
2000 K  0.54 Å²
2500 K  1.36 Å²
3200 K  2.01 Å²
4000 K  9.59 Å²
in the liquids: 12.8 9.9 18.0 13.6 14.2 Å²
```

Energies in meV/atom at 0 K. Strongest Bragg peak (S1 has 0.48; above 0.5 not counted as a glass, a test that a recrystallised sample would pass here). Share of the nominal anions bonded to another one.
```
melt  quench   E - E(S1)  V/V(S1)  Bragg peak  paired anions
   1  at once     +114.5     1.10        0.12           0.62
   2  at once     +132.6     1.13        0.14           0.64
   3  at once     +156.6     1.12        0.17           0.62
   4  at once     +170.9     1.14        0.21           0.62
   5  at once     +115.6     1.05        0.20           0.63
   1  cooled       +66.7     1.23        0.17           0.64
   2  cooled       +62.4     1.15        0.18           0.67
   3  cooled       +60.0     1.28        0.13           0.64
   4  cooled       +72.0     1.34        0.18           0.65
   5  cooled       +61.1     1.22        0.16           0.65
at once: 5 glasses, lowest +114.5, mean +138.0, standard deviation 25.1
cooled: 5 glasses, lowest +60.0, mean +64.4, standard deviation 4.9
```

The samples are small and were cooled in picoseconds, so a real amorphous film would lie lower, and the limit is an upper bound. The standard deviation is between melts, and leaves out the error of the potential. Only lattices were compared, with nothing calculated of the interface or of reactions at it. Matches in large cells often arise by chance.

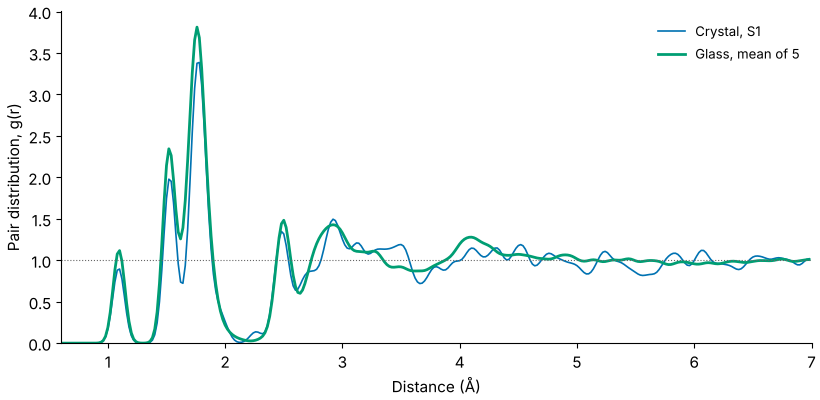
The pair distribution of all atoms in S1 and in the cooled glasses, broadened by 0.05 Å.

Each close polymorph's matches follow. Planes are indexed in the conventional cell on the first line, and a positive strain stretches the film.

```
S1: P1, a b c 7.417 8.930 9.240, angles 80.5 72.0 71.9, from DFT
substrate  face        film plane  cells, film:substrate  area (Å²)  film's strains (%)
MgO        (1 1 0)     (1 0 1)                       1:7       86.8  +0.31 -1.86
substrates that match: 1 of 29
```

```
S2: P1, a b c 7.387 9.004 9.276, angles 80.6 71.5 71.7, from DFT
substrate  face        film plane  cells, film:substrate  area (Å²)  film's strains (%)
MgO        (1 1 0)     (1 0 1)                       1:7       86.8  +0.17 -2.06
substrates that match: 1 of 29
```

```
S3: P1, a b c 7.383 8.825 9.585, angles 80.8 71.0 71.9, from DFT
substrate  face        film plane  cells, film:substrate  area (Å²)  film's strains (%)
Pt         (1 1 1)     (0 1 0)                      1:10       66.8  +0.40 -0.50
MgO        (1 1 0)     (0 0 1)                       1:5       62.0  +2.54 -2.41
substrates that match: 2 of 29
```

```
S4: P1, a b c 7.406 8.833 9.340, angles 81.8 73.2 72.2, from DFT
substrate  face        film plane  cells, film:substrate  area (Å²)  film's strains (%)
MgO        (1 1 0)     (0 0 1)                       1:5       62.0  +2.11 -2.54
Cu         (1 1 1)     (0 1 0)                      1:12       65.9  +2.36 -2.81
substrates that match: 2 of 29
```

```
S6: P1, a b c 7.388 8.827 9.317, angles 82.3 73.5 72.3, from DFT
substrate  face        film plane  cells, film:substrate  area (Å²)  film's strains (%)
MgO        (1 1 0)     (0 0 1)                       1:5       62.0  +2.02 -2.25
Cu         (1 1 1)     (0 1 0)                      1:12       65.9  +2.47 -2.59
substrates that match: 2 of 29
```

```
S11: P1, a b c 7.378 8.782 9.669, angles 80.5 72.1 72.0, from DFT
substrate  face        film plane  cells, film:substrate  area (Å²)  film's strains (%)
Pt         (1 1 1)     (0 1 0)                      1:10       66.8  +0.36 -1.92
MgO        (1 1 0)     (0 0 1)                       1:5       62.0  +2.77 -2.18
substrates that match: 2 of 29
```

```
S7: P1, a b c 7.418 8.774 9.648, angles 80.4 71.7 72.2, from DFT
substrate  face        film plane  cells, film:substrate  area (Å²)  film's strains (%)
Pt         (1 1 1)     (0 1 0)                      1:10       66.8  +0.00 -1.67
MgO        (1 1 0)     (0 0 1)                       1:5       62.0  +2.57 -2.53
substrates that match: 2 of 29
```

```
S8: P1, a b c 7.407 8.760 9.642, angles 81.0 71.9 72.4, from DFT
substrate  face        film plane  cells, film:substrate  area (Å²)  film's strains (%)
Pt         (1 1 1)     (0 1 0)                      1:10       66.8  +0.19 -1.74
MgO        (1 1 0)     (0 0 1)                       1:5       62.0  +2.61 -2.33
substrates that match: 2 of 29
```

```
S15: P1, a b c 7.365 8.780 9.663, angles 80.9 72.3 72.0, from DFT
substrate  face        film plane  cells, film:substrate  area (Å²)  film's strains (%)
Pt         (1 1 1)     (0 1 0)                      1:10       66.8  +0.58 -2.01
MgO        (1 1 0)     (0 0 1)                       1:5       62.0  +2.85 -2.04
substrates that match: 2 of 29
```

```
S9: P1, a b c 7.399 8.764 9.657, angles 80.6 72.0 72.3, from DFT
substrate  face        film plane  cells, film:substrate  area (Å²)  film's strains (%)
Pt         (1 1 1)     (0 1 0)                      1:10       66.8  +0.23 -1.90
MgO        (1 1 0)     (0 0 1)                       1:5       62.0  +2.67 -2.28
substrates that match: 2 of 29
```

```
S5: P1, a b c 7.447 8.904 9.313, angles 81.2 73.2 72.0, from the potential
substrate  face        film plane  cells, film:substrate  area (Å²)  film's strains (%)
Cu         (1 1 1)     (0 1 0)                      1:12       67.1  +2.74 -1.61
substrates that match: 1 of 29
```

Those substrates' conventional cells, in Å, as relaxed in r²SCAN+rVV10:
```
MgO      Fm-3m     4.187 4.187 4.187
Pt       Fm-3m     3.929 3.929 3.929
Cu       Fm-3m     3.561 3.561 3.561
```

Those substrates' conventional cells, in Å, as relaxed in the learned potential:
```
Cu       Fm-3m     3.594 3.594 3.594
```
